# Infrared spectrum and reflectivity: Li18ScAlCrGa2FeP12, polymorph F1

The nominal charges in Li18ScAlCrGa2FeP12 are Li +1, Sc +3, Al +3, Cr +3, Ga +3, Fe +3 and P -3.

The state of this polymorph that was run is F1-1.

## The lines

A vibration absorbs infrared light if it moves charge. Its dipole p is the sum over the atoms of the Born charge times the mass-weighted eigenvector over the root of the mass. The modes are from r²SCAN+rVV10 with a Hubbard U of 3.83 eV on Cr and 4.67 eV on Fe and the Born charges from HSE06, both in our DFT code. A line's strength, averaged over directions, is 974.88 |p|² in km/mol of cells, with p in e/√amu. For the strongest, at 337 cm⁻¹ (B), that is 974.88 × 2.29908 = 2241.3 km/mol, and the cell holds one formula unit.

The log of the vibrations tells of the spins and the U.

| cm⁻¹ | µm | Symmetry | Strength (km/mol per formula unit) | Share of all (%) | Share along x, y, z (%) | Kinetic energy and motion |
| --- | --- | --- | --- | --- | --- | --- |
| 95.0 | 105.3 | B (⊥ b) | 1.53 | 0.0 | 92 0 8 | Ga 44%, P 33% |
| 95.7 | 104.5 | B (⊥ b) | 6.60 | 0.0 | 28 0 72 | P 35%, Fe 20%, Cr 18% |
| 104.3 | 95.9 | B (⊥ b) | 2.36 | 0.0 | 100 0 0 | P 33%, Ga 21%, Fe 21% |
| 105.8 | 94.5 | B (⊥ b) | 0.730 | 0.0 | 9 0 91 | Ga 59%, P 30% |
| 107.1 | 93.3 | A (∥ b) | 3.82 | 0.0 | 0 100 0 | Ga 42%, P 31% |
| 108.6 | 92.1 | A (∥ b) | 4.61 | 0.0 | 0 100 0 | Ga 43%, P 33% |
| 130.3 | 76.7 | B (⊥ b) | 6.95 | 0.0 | 82 0 18 | P 41%, Cr 17%, Fe 15% |
| 136.3 | 73.4 | A (∥ b) | 1.90 | 0.0 | 0 100 0 | P 35%, Sc 21%, Cr 16% |
| 138.0 | 72.5 | B (⊥ b) | 2.40 | 0.0 | 40 0 60 | P 48%, Sc 25% |
| 139.7 | 71.6 | A (∥ b) | 1.02 | 0.0 | 0 100 0 | P 25%, Fe 23%, Cr 17% |
| 140.6 | 71.1 | B (⊥ b) | 1.12 | 0.0 | 1 0 99 | P 68%, Li 21% |
| 144.6 | 69.2 | B (⊥ b) | 0.722 | 0.0 | 70 0 30 | P 46%, Cr 16% |
| 152.8 | 65.5 | A (∥ b) | 3.53 | 0.0 | 0 100 0 | P 42%, Ga 23%, Al 16% |
| 154.6 | 64.7 | B (⊥ b) | 7.76 | 0.0 | 91 0 9 | P 37%, Ga 26%, Al 19% |
| 173.9 | 57.5 | B (⊥ b) | 72.1 | 0.4 | 16 0 84 | Cr 35%, P 32%, Fe 27% |
| 179.9 | 55.6 | A (∥ b) | 1.86 | 0.0 | 0 100 0 | P 67% |
| 181.2 | 55.2 | B (⊥ b) | 2.21 | 0.0 | 2 0 98 | P 75% |
| 183.4 | 54.5 | B (⊥ b) | 6.57 | 0.0 | 98 0 2 | P 82% |
| 186.0 | 53.8 | A (∥ b) | 41.3 | 0.2 | 0 100 0 | P 62%, Li 25% |
| 193.1 | 51.8 | B (⊥ b) | 18.4 | 0.1 | 29 0 71 | P 51%, Ga 22%, Li 22% |
| 197.9 | 50.5 | B (⊥ b) | 19.6 | 0.1 | 99 0 1 | P 40%, Li 28%, Ga 18% |
| 198.2 | 50.4 | A (∥ b) | 0.629 | 0.0 | 0 100 0 | P 59%, Li 30% |
| 204.4 | 48.9 | A (∥ b) | 3.44 | 0.0 | 0 100 0 | P 50%, Li 35% |
| 206.0 | 48.6 | A (∥ b) | 21.9 | 0.1 | 0 100 0 | P 42%, Li 36% |
| 206.5 | 48.4 | B (⊥ b) | 71.8 | 0.4 | 13 0 87 | Li 66%, P 17% |
| 207.0 | 48.3 | B (⊥ b) | 25.3 | 0.1 | 70 0 30 | Li 52%, P 24%, Ga 17% |
| 207.9 | 48.1 | A (∥ b) | 0.973 | 0.0 | 0 100 0 | P 81%, Li 17% |
| 213.0 | 46.9 | B (⊥ b) | 38.5 | 0.2 | 0 0 100 | P 50%, Li 35% |
| 214.6 | 46.6 | B (⊥ b) | 34.9 | 0.2 | 71 0 29 | Li 38%, P 37% |
| 218.1 | 45.8 | A (∥ b) | 0.0002 | 0.0 | 0 100 0 | P 66%, Li 21% |
| 221.8 | 45.1 | A (∥ b) | 127 | 0.7 | 0 100 0 | Li 81%, P 17% |
| 224.3 | 44.6 | A (∥ b) | 9.26 | 0.1 | 0 100 0 | P 81%, Li 19% |
| 224.5 | 44.5 | B (⊥ b) | 126 | 0.7 | 17 0 83 | Li 42%, P 37% |
| 227.3 | 44.0 | B (⊥ b) | 14.8 | 0.1 | 13 0 87 | Li 38%, P 36%, Sc 15% |
| 229.7 | 43.5 | B (⊥ b) | 36.8 | 0.2 | 90 0 10 | Li 73% |
| 236.1 | 42.4 | B (⊥ b) | 45.4 | 0.3 | 2 0 98 | Li 50%, P 28% |
| 242.8 | 41.2 | B (⊥ b) | 54.6 | 0.3 | 1 0 99 | Li 82% |
| 243.0 | 41.1 | A (∥ b) | 1.71 | 0.0 | 0 100 0 | P 58%, Li 28% |
| 247.1 | 40.5 | B (⊥ b) | 72.3 | 0.4 | 55 0 45 | Li 61%, P 33% |
| 247.9 | 40.3 | A (∥ b) | 30.3 | 0.2 | 0 100 0 | P 54%, Li 41% |
| 253.4 | 39.5 | A (∥ b) | 5.80 | 0.0 | 0 100 0 | Li 58%, P 36% |
| 254.3 | 39.3 | B (⊥ b) | 159 | 0.9 | 19 0 81 | Li 45%, P 38% |
| 257.2 | 38.9 | A (∥ b) | 28.2 | 0.2 | 0 100 0 | Li 56%, P 43% |
| 264.7 | 37.8 | B (⊥ b) | 17.0 | 0.1 | 73 0 27 | Li 59%, P 33% |
| 265.0 | 37.7 | A (∥ b) | 187 | 1.1 | 0 100 0 | Li 57%, P 35% |
| 270.9 | 36.9 | B (⊥ b) | 0.154 | 0.0 | 10 0 90 | Li 51%, P 34% |
| 276.0 | 36.2 | A (∥ b) | 0.0053 | 0.0 | 0 100 0 | P 82%, Li 18% |
| 276.4 | 36.2 | B (⊥ b) | 61.8 | 0.3 | 99 0 1 | Li 77%, P 16% |
| 279.3 | 35.8 | A (∥ b) | 0.599 | 0.0 | 0 100 0 | P 64%, Li 35% |
| 284.7 | 35.1 | B (⊥ b) | 194 | 1.1 | 90 0 10 | Li 64%, P 30% |
| 285.7 | 35.0 | B (⊥ b) | 20.2 | 0.1 | 4 0 96 | Li 67%, P 21% |
| 287.6 | 34.8 | A (∥ b) | 13.5 | 0.1 | 0 100 0 | P 72%, Li 28% |
| 291.1 | 34.4 | B (⊥ b) | 92.4 | 0.5 | 81 0 19 | Li 65%, P 29% |
| 293.9 | 34.0 | A (∥ b) | 67.6 | 0.4 | 0 100 0 | Li 50%, P 46% |
| 295.6 | 33.8 | B (⊥ b) | 263 | 1.5 | 84 0 16 | Li 60%, P 32% |
| 299.6 | 33.4 | B (⊥ b) | 8.91 | 0.1 | 95 0 5 | Li 64%, P 28% |
| 299.6 | 33.4 | A (∥ b) | 23.9 | 0.1 | 0 100 0 | P 63%, Li 35% |
| 305.7 | 32.7 | B (⊥ b) | 544 | 3.1 | 54 0 46 | Li 69%, P 22% |
| 309.7 | 32.3 | B (⊥ b) | 125 | 0.7 | 22 0 78 | Li 57%, P 36% |
| 310.3 | 32.2 | A (∥ b) | 242 | 1.4 | 0 100 0 | Li 54%, P 43% |
| 314.5 | 31.8 | B (⊥ b) | 1273 | 7.2 | 5 0 95 | Li 58%, P 33% |
| 317.5 | 31.5 | A (∥ b) | 1265 | 7.1 | 0 100 0 | Li 48%, P 39% |
| 321.3 | 31.1 | A (∥ b) | 430 | 2.4 | 0 100 0 | Li 66%, P 28% |
| 323.4 | 30.9 | A (∥ b) | 27.7 | 0.2 | 0 100 0 | P 59%, Li 39% |
| 325.9 | 30.7 | B (⊥ b) | 714 | 4.0 | 55 0 45 | Li 47%, P 35% |
| 327.7 | 30.5 | A (∥ b) | 76.5 | 0.4 | 0 100 0 | Li 77%, P 22% |
| 328.0 | 30.5 | B (⊥ b) | 325 | 1.8 | 71 0 29 | Li 49%, P 37% |
| 333.1 | 30.0 | B (⊥ b) | 1629 | 9.2 | 14 0 86 | Li 61%, P 31% |
| 335.0 | 29.9 | A (∥ b) | 99.2 | 0.6 | 0 100 0 | Li 74%, P 23% |
| 337.0 | 29.7 | B (⊥ b) | 2241 | 12.7 | 96 0 4 | Li 73%, P 24% |
| 337.9 | 29.6 | A (∥ b) | 27.0 | 0.2 | 0 100 0 | Li 74%, P 25% |
| 339.9 | 29.4 | B (⊥ b) | 442 | 2.5 | 60 0 40 | Li 68%, P 22% |
| 346.7 | 28.8 | A (∥ b) | 228 | 1.3 | 0 100 0 | Li 84% |
| 347.3 | 28.8 | A (∥ b) | 878 | 5.0 | 0 100 0 | Li 70%, P 21% |
| 349.0 | 28.7 | B (⊥ b) | 128 | 0.7 | 100 0 0 | Li 88% |
| 351.0 | 28.5 | A (∥ b) | 607 | 3.4 | 0 100 0 | Li 59%, P 26% |
| 357.6 | 28.0 | A (∥ b) | 0.971 | 0.0 | 0 100 0 | Li 66%, P 23% |
| 357.7 | 28.0 | B (⊥ b) | 575 | 3.2 | 56 0 44 | Li 66%, P 21% |
| 359.2 | 27.8 | A (∥ b) | 179 | 1.0 | 0 100 0 | Li 79%, P 18% |
| 362.0 | 27.6 | B (⊥ b) | 227 | 1.3 | 76 0 24 | Li 72%, P 20% |
| 364.4 | 27.4 | A (∥ b) | 12.8 | 0.1 | 0 100 0 | Li 82%, P 15% |
| 364.8 | 27.4 | B (⊥ b) | 531 | 3.0 | 42 0 58 | Li 60%, P 24% |
| 370.3 | 27.0 | A (∥ b) | 1.21 | 0.0 | 0 100 0 | Li 78%, P 18% |
| 372.5 | 26.8 | B (⊥ b) | 240 | 1.4 | 44 0 56 | Li 61%, P 23% |
| 374.2 | 26.7 | B (⊥ b) | 113 | 0.6 | 1 0 99 | Li 76%, P 16% |
| 377.4 | 26.5 | B (⊥ b) | 68.6 | 0.4 | 68 0 32 | Li 83% |
| 378.1 | 26.5 | A (∥ b) | 708 | 4.0 | 0 100 0 | Li 77%, P 19% |
| 379.6 | 26.3 | A (∥ b) | 213 | 1.2 | 0 100 0 | Li 87% |
| 380.6 | 26.3 | B (⊥ b) | 42.7 | 0.2 | 100 0 0 | Li 77%, P 16% |
| 385.0 | 26.0 | A (∥ b) | 137 | 0.8 | 0 100 0 | Li 79%, P 17% |
| 389.6 | 25.7 | B (⊥ b) | 277 | 1.6 | 61 0 39 | Li 76% |
| 391.8 | 25.5 | A (∥ b) | 101 | 0.6 | 0 100 0 | Li 83% |
| 392.9 | 25.5 | B (⊥ b) | 23.4 | 0.1 | 100 0 0 | Li 80% |
| 397.8 | 25.1 | A (∥ b) | 2.59 | 0.0 | 0 100 0 | Li 91% |
| 398.3 | 25.1 | B (⊥ b) | 169 | 1.0 | 77 0 23 | Li 64%, P 23% |
| 401.8 | 24.9 | B (⊥ b) | 72.0 | 0.4 | 0 0 100 | Li 73% |
| 405.8 | 24.6 | B (⊥ b) | 17.6 | 0.1 | 35 0 65 | Li 80% |
| 408.9 | 24.5 | B (⊥ b) | 102 | 0.6 | 77 0 23 | Li 89% |
| 410.8 | 24.3 | B (⊥ b) | 33.7 | 0.2 | 77 0 23 | Li 59%, P 22% |
| 412.8 | 24.2 | A (∥ b) | 104 | 0.6 | 0 100 0 | Li 74%, P 19% |
| 423.0 | 23.6 | B (⊥ b) | 185 | 1.0 | 3 0 97 | Li 58%, Al 24% |
| 424.7 | 23.5 | A (∥ b) | 101 | 0.6 | 0 100 0 | Li 69% |
| 435.8 | 22.9 | A (∥ b) | 6.66 | 0.0 | 0 100 0 | Li 76%, P 15% |
| 441.3 | 22.7 | B (⊥ b) | 87.7 | 0.5 | 88 0 12 | Li 70% |
| 446.4 | 22.4 | A (∥ b) | 0.0243 | 0.0 | 0 100 0 | Li 74%, P 16% |

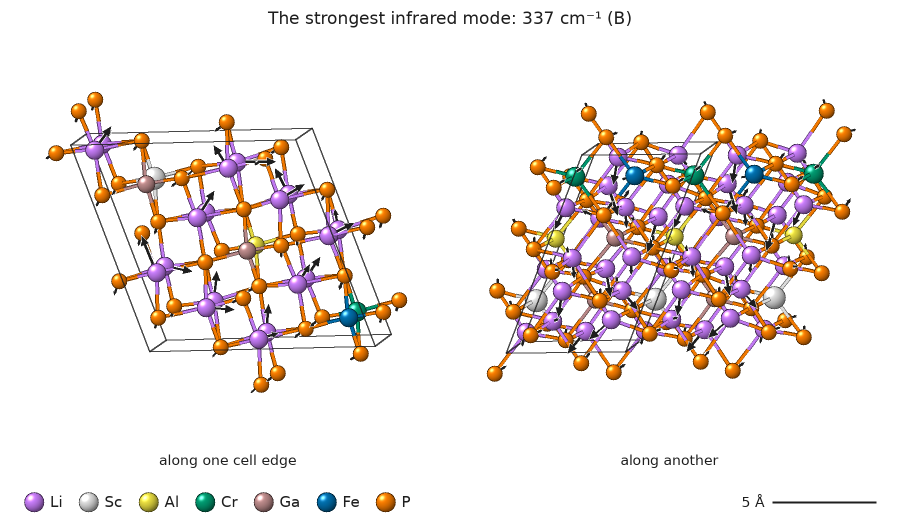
The strongest infrared mode of polymorph F1 of Li18ScAlCrGa2FeP12, at 337 cm⁻¹ (B). Its kinetic energy and motion: Li 73%, P 24%. The arrows give the atoms' displacements, much enlarged and seen along two edges of the cell. Those under 15% of the largest are left out.

## The spectrum

A line's oscillator tensor is S(αβ) = 4π(e²/4πε₀) p(α) p(β)/V, with e²/4πε₀ = 14.400 eV Å and V = 604.81 Å³, times 521.47² to put it in cm⁻². With ε∞, from the permittivity's run, in the last row:

| cm⁻¹ | S xx | yy | zz | yz | xz | xy |
| --- | --- | --- | --- | --- | --- | --- |
| 95.0 | 117 | 0 | 11 | 0 | -35 | 0 |
| 95.7 | 155 | 0 | 395 | 0 | -248 | 0 |
| 104.3 | 197 | 0 | 0 | 0 | 1 | 0 |
| 105.8 | 5 | 0 | 56 | 0 | 17 | 0 |
| 107.1 | 0 | 319 | 0 | 0 | 0 | 0 |
| 108.6 | 0 | 384 | 0 | 0 | 0 | 0 |
| 130.3 | 473 | 0 | 107 | 0 | 225 | 0 |
| 136.3 | 0 | 158 | 0 | 0 | 0 | 0 |
| 138.0 | 80 | 0 | 121 | 0 | -98 | 0 |
| 139.7 | 0 | 85 | 0 | 0 | 0 | 0 |
| 140.6 | 1 | 0 | 92 | 0 | -11 | 0 |
| 144.6 | 42 | 0 | 18 | 0 | 28 | 0 |
| 152.8 | 0 | 295 | 0 | 0 | 0 | 0 |
| 154.6 | 592 | 0 | 56 | 0 | 182 | 0 |
| 173.9 | 940 | 0 | 5079 | 0 | -2185 | 0 |
| 179.9 | 0 | 155 | 0 | 0 | 0 | 0 |
| 181.2 | 3 | 0 | 181 | 0 | 25 | 0 |
| 183.4 | 539 | 0 | 9 | 0 | -68 | 0 |
| 186.0 | 0 | 3451 | 0 | 0 | 0 | 0 |
| 193.1 | 444 | 0 | 1088 | 0 | 695 | 0 |
| 197.9 | 1624 | 0 | 14 | 0 | 153 | 0 |
| 198.2 | 0 | 52 | 0 | 0 | 0 | 0 |
| 204.4 | 0 | 287 | 0 | 0 | 0 | 0 |
| 206.0 | 0 | 1828 | 0 | 0 | 0 | 0 |
| 206.5 | 761 | 0 | 5235 | 0 | -1996 | 0 |
| 207.0 | 1484 | 0 | 631 | 0 | -968 | 0 |
| 207.9 | 0 | 81 | 0 | 0 | 0 | 0 |
| 213.0 | 5 | 0 | 3208 | 0 | -125 | 0 |
| 214.6 | 2058 | 0 | 854 | 0 | 1326 | 0 |
| 218.1 | 0 | 0 | 0 | 0 | 0 | 0 |
| 221.8 | 0 | 10570 | 0 | 0 | 0 | 0 |
| 224.3 | 0 | 773 | 0 | 0 | 0 | 0 |
| 224.5 | 1774 | 0 | 8723 | 0 | -3933 | 0 |
| 227.3 | 157 | 0 | 1075 | 0 | 410 | 0 |
| 229.7 | 2762 | 0 | 309 | 0 | -924 | 0 |
| 236.1 | 83 | 0 | 3707 | 0 | 555 | 0 |
| 242.8 | 34 | 0 | 4519 | 0 | -394 | 0 |
| 243.0 | 0 | 143 | 0 | 0 | 0 | 0 |
| 247.1 | 3343 | 0 | 2687 | 0 | 2997 | 0 |
| 247.9 | 0 | 2531 | 0 | 0 | 0 | 0 |
| 253.4 | 0 | 484 | 0 | 0 | 0 | 0 |
| 254.3 | 2499 | 0 | 10806 | 0 | -5196 | 0 |
| 257.2 | 0 | 2357 | 0 | 0 | 0 | 0 |
| 264.7 | 1027 | 0 | 388 | 0 | 632 | 0 |
| 265.0 | 0 | 15581 | 0 | 0 | 0 | 0 |
| 270.9 | 1 | 0 | 12 | 0 | 4 | 0 |
| 276.0 | 0 | 0 | 0 | 0 | 0 | 0 |
| 276.4 | 5129 | 0 | 31 | 0 | -401 | 0 |
| 279.3 | 0 | 50 | 0 | 0 | 0 | 0 |
| 284.7 | 14610 | 0 | 1601 | 0 | 4836 | 0 |
| 285.7 | 61 | 0 | 1629 | 0 | -316 | 0 |
| 287.6 | 0 | 1124 | 0 | 0 | 0 | 0 |
| 291.1 | 6221 | 0 | 1487 | 0 | 3041 | 0 |
| 293.9 | 0 | 5642 | 0 | 0 | 0 | 0 |
| 295.6 | 18408 | 0 | 3535 | 0 | -8067 | 0 |
| 299.6 | 703 | 0 | 41 | 0 | -169 | 0 |
| 299.6 | 0 | 1997 | 0 | 0 | 0 | 0 |
| 305.7 | 24335 | 0 | 21093 | 0 | -22656 | 0 |
| 309.7 | 2256 | 0 | 8151 | 0 | -4288 | 0 |
| 310.3 | 0 | 20235 | 0 | 0 | 0 | 0 |
| 314.5 | 5218 | 0 | 101061 | 0 | -22964 | 0 |
| 317.5 | 0 | 105598 | 0 | 0 | 0 | 0 |
| 321.3 | 0 | 35906 | 0 | 0 | 0 | 0 |
| 323.4 | 0 | 2308 | 0 | 0 | 0 | 0 |
| 325.9 | 32982 | 0 | 26578 | 0 | -29607 | 0 |
| 327.7 | 0 | 6381 | 0 | 0 | 0 | 0 |
| 328.0 | 19187 | 0 | 7937 | 0 | -12340 | 0 |
| 333.1 | 19104 | 0 | 116831 | 0 | 47244 | 0 |
| 335.0 | 0 | 8279 | 0 | 0 | 0 | 0 |
| 337.0 | 178995 | 0 | 8055 | 0 | 37972 | 0 |
| 337.9 | 0 | 2255 | 0 | 0 | 0 | 0 |
| 339.9 | 22265 | 0 | 14641 | 0 | 18055 | 0 |
| 346.7 | 0 | 19037 | 0 | 0 | 0 | 0 |
| 347.3 | 0 | 73282 | 0 | 0 | 0 | 0 |
| 349.0 | 10618 | 0 | 29 | 0 | -556 | 0 |
| 351.0 | 0 | 50679 | 0 | 0 | 0 | 0 |
| 357.6 | 0 | 81 | 0 | 0 | 0 | 0 |
| 357.7 | 26723 | 0 | 21268 | 0 | 23840 | 0 |
| 359.2 | 0 | 14925 | 0 | 0 | 0 | 0 |
| 362.0 | 14313 | 0 | 4642 | 0 | -8151 | 0 |
| 364.4 | 0 | 1070 | 0 | 0 | 0 | 0 |
| 364.8 | 18826 | 0 | 25513 | 0 | 21916 | 0 |
| 370.3 | 0 | 101 | 0 | 0 | 0 | 0 |
| 372.5 | 8870 | 0 | 11182 | 0 | -9959 | 0 |
| 374.2 | 108 | 0 | 9352 | 0 | 1004 | 0 |
| 377.4 | 3881 | 0 | 1840 | 0 | 2672 | 0 |
| 378.1 | 0 | 59119 | 0 | 0 | 0 | 0 |
| 379.6 | 0 | 17775 | 0 | 0 | 0 | 0 |
| 380.6 | 3562 | 0 | 2 | 0 | -76 | 0 |
| 385.0 | 0 | 11464 | 0 | 0 | 0 | 0 |
| 389.6 | 14105 | 0 | 8972 | 0 | -11249 | 0 |
| 391.8 | 0 | 8410 | 0 | 0 | 0 | 0 |
| 392.9 | 1944 | 0 | 6 | 0 | 106 | 0 |
| 397.8 | 0 | 216 | 0 | 0 | 0 | 0 |
| 398.3 | 10919 | 0 | 3186 | 0 | -5898 | 0 |
| 401.8 | 8 | 0 | 6003 | 0 | -219 | 0 |
| 405.8 | 514 | 0 | 953 | 0 | -700 | 0 |
| 408.9 | 6579 | 0 | 1917 | 0 | 3552 | 0 |
| 410.8 | 2173 | 0 | 643 | 0 | -1182 | 0 |
| 412.8 | 0 | 8690 | 0 | 0 | 0 | 0 |
| 423.0 | 485 | 0 | 14925 | 0 | -2690 | 0 |
| 424.7 | 0 | 8389 | 0 | 0 | 0 | 0 |
| 435.8 | 0 | 556 | 0 | 0 | 0 | 0 |
| 441.3 | 6457 | 0 | 862 | 0 | 2360 | 0 |
| 446.4 | 0 | 2 | 0 | 0 | 0 | 0 |
| ε∞ | 7.296 | 6.968 | 8.124 | 0.000 | -0.575 | 0.000 |

Each line is a damped oscillator, which adds S/(ω₀² − ω² − iγω) to ε∞. A harmonic calculation gives no γ, so for drawing and tabulating the curves it is set to 3 cm⁻¹ plus 2% of ω₀, which is a setting and not a result. The peaks' heights rest on that, and their areas don't. With the complex index N = √ε, the reflectivity at normal incidence is |(N − 1)/(N + 1)|² and the absorption coefficient is 4πω Im N, with ω in cm⁻¹. Where a line is strong enough for its longitudinal frequency to lie well above it compared with the damping, the real part of the permittivity along its polarisation is negative over much of the range between the two, so light of that polarisation is strongly reflected there (a reststrahlen band), with a peak reflectivity that depends on the assumed damping. The permittivity has off-diagonal entries, which mix the polarisations, so these curves from its diagonal are approximate.

| cm⁻¹ | ε xx (real, imaginary) | ε yy (real, imaginary) | ε zz (real, imaginary) | Reflectivity along x, y, z (%) | Mean absorption (cm⁻¹) |
| --- | --- | --- | --- | --- | --- |
| 5 | 12.04, 0.00 | 11.71, 0.00 | 12.97, 0.00 | 30.5 30.0 32.0 | 0.0220 |
| 10 | 12.04, 0.00 | 11.71, 0.00 | 12.97, 0.01 | 30.5 30.0 32.0 | 0.0881 |
| 15 | 12.05, 0.01 | 11.72, 0.01 | 12.98, 0.01 | 30.5 30.0 32.0 | 0.199 |
| 20 | 12.06, 0.01 | 11.73, 0.01 | 12.99, 0.01 | 30.6 30.0 32.0 | 0.356 |
| 25 | 12.07, 0.01 | 11.74, 0.01 | 13.01, 0.01 | 30.6 30.0 32.0 | 0.560 |
| 30 | 12.09, 0.01 | 11.76, 0.01 | 13.03, 0.02 | 30.6 30.1 32.0 | 0.815 |
| 35 | 12.11, 0.02 | 11.77, 0.02 | 13.05, 0.02 | 30.6 30.1 32.1 | 1.12 |
| 40 | 12.13, 0.02 | 11.80, 0.02 | 13.07, 0.02 | 30.7 30.1 32.1 | 1.49 |
| 45 | 12.15, 0.02 | 11.82, 0.02 | 13.10, 0.03 | 30.7 30.2 32.2 | 1.92 |
| 50 | 12.18, 0.03 | 11.85, 0.03 | 13.14, 0.03 | 30.8 30.2 32.2 | 2.41 |
| 55 | 12.22, 0.03 | 11.88, 0.03 | 13.17, 0.03 | 30.8 30.3 32.3 | 3.00 |
| 60 | 12.26, 0.03 | 11.92, 0.03 | 13.22, 0.04 | 30.9 30.3 32.3 | 3.68 |
| 65 | 12.30, 0.04 | 11.96, 0.04 | 13.27, 0.04 | 30.9 30.4 32.4 | 4.49 |
| 70 | 12.35, 0.04 | 12.01, 0.04 | 13.33, 0.05 | 31.0 30.5 32.5 | 5.49 |
| 75 | 12.41, 0.05 | 12.06, 0.05 | 13.40, 0.06 | 31.1 30.6 32.6 | 6.78 |
| 80 | 12.49, 0.06 | 12.12, 0.05 | 13.48, 0.07 | 31.2 30.7 32.7 | 8.67 |
| 85 | 12.59, 0.08 | 12.20, 0.06 | 13.60, 0.10 | 31.4 30.8 32.9 | 12.1 |
| 90 | 12.75, 0.17 | 12.29, 0.08 | 13.80, 0.20 | 31.6 30.9 33.2 | 22.9 |
| 95 | 12.70, 0.64 | 12.41, 0.10 | 13.77, 0.88 | 31.6 31.1 33.2 | 88.7 |
| 100 | 12.53, 0.29 | 12.61, 0.18 | 13.29, 0.30 | 31.3 31.4 32.4 | 45.0 |
| 105 | 12.44, 0.46 | 12.92, 0.65 | 13.52, 0.23 | 31.2 31.9 32.8 | 81.7 |
| 110 | 12.53, 0.16 | 11.80, 0.85 | 13.62, 0.14 | 31.3 30.2 32.9 | 75.8 |
| 115 | 12.72, 0.13 | 12.06, 0.23 | 13.78, 0.12 | 31.6 30.6 33.1 | 32.1 |
| 120 | 12.90, 0.14 | 12.31, 0.14 | 13.95, 0.13 | 31.9 31.0 33.4 | 28.9 |
| 125 | 13.14, 0.25 | 12.50, 0.13 | 14.13, 0.16 | 32.2 31.3 33.6 | 38.8 |
| 130 | 13.08, 0.76 | 12.69, 0.16 | 14.26, 0.30 | 32.2 31.5 33.8 | 90.8 |
| 135 | 12.88, 0.34 | 12.85, 0.32 | 14.40, 0.28 | 31.8 31.8 34.0 | 73.1 |
| 140 | 13.06, 0.27 | 12.78, 0.32 | 14.45, 0.39 | 32.1 31.7 34.0 | 78.1 |
| 145 | 13.29, 0.27 | 12.97, 0.22 | 14.61, 0.27 | 32.4 32.0 34.3 | 62.3 |
| 150 | 13.58, 0.36 | 13.23, 0.34 | 14.93, 0.27 | 32.9 32.3 34.7 | 82.0 |
| 155 | 13.41, 0.79 | 13.12, 0.38 | 15.25, 0.36 | 32.7 32.2 35.1 | 134 |
| 160 | 13.47, 0.36 | 13.38, 0.24 | 15.70, 0.44 | 32.7 32.6 35.6 | 91.6 |
| 165 | 13.86, 0.33 | 13.68, 0.25 | 16.40, 0.75 | 33.2 33.0 36.5 | 118 |
| 170 | 14.29, 0.58 | 14.04, 0.32 | 17.46, 2.11 | 33.8 33.5 37.9 | 264 |
| 175 | 13.94, 1.04 | 14.50, 0.48 | 14.18, 4.34 | 33.4 34.1 35.0 | 567 |
| 180 | 14.23, 0.68 | 15.10, 1.03 | 14.09, 1.48 | 33.8 35.0 33.7 | 317 |
| 185 | 14.34, 0.81 | 14.91, 2.86 | 15.13, 0.93 | 33.9 35.2 35.0 | 461 |
| 190 | 14.90, 0.81 | 13.19, 1.50 | 16.14, 1.16 | 34.7 32.5 36.2 | 362 |
| 195 | 15.24, 1.42 | 14.13, 0.83 | 16.33, 1.50 | 35.2 33.7 36.5 | 391 |
| 200 | 14.75, 1.62 | 15.02, 1.01 | 17.61, 1.72 | 34.6 34.8 38.0 | 457 |
| 205 | 15.33, 1.97 | 15.35, 2.04 | 18.38, 4.39 | 35.4 35.5 39.5 | 875 |
| 210 | 14.76, 1.86 | 15.20, 1.56 | 16.08, 4.28 | 34.7 35.2 37.1 | 853 |
| 215 | 14.80, 2.16 | 16.70, 2.07 | 15.49, 3.95 | 34.8 37.1 36.3 | 928 |
| 220 | 15.25, 1.57 | 17.13, 5.84 | 17.24, 3.72 | 35.2 38.9 38.1 | 1237 |
| 225 | 15.57, 2.37 | 11.66, 4.60 | 15.38, 6.78 | 35.8 32.1 37.9 | 1702 |
| 230 | 14.90, 2.59 | 12.85, 1.77 | 14.33, 3.77 | 35.1 32.1 34.9 | 1035 |
| 235 | 15.19, 1.42 | 14.30, 1.19 | 15.86, 3.99 | 35.1 33.9 36.8 | 823 |
| 240 | 16.35, 1.32 | 15.57, 1.25 | 16.12, 4.15 | 36.5 35.6 37.1 | 838 |
| 245 | 17.27, 2.28 | 16.68, 1.96 | 15.69, 4.77 | 37.7 37.0 36.9 | 1138 |
| 250 | 16.74, 2.49 | 16.78, 2.53 | 16.22, 4.80 | 37.2 37.3 37.5 | 1257 |
| 255 | 16.97, 2.46 | 17.93, 3.08 | 14.00, 6.43 | 37.4 38.6 36.3 | 1600 |
| 260 | 17.91, 1.82 | 18.78, 4.55 | 13.77, 2.93 | 38.3 39.9 33.8 | 1228 |
| 265 | 19.20, 2.12 | 16.30, 8.23 | 15.61, 1.95 | 39.7 39.7 35.8 | 1640 |
| 270 | 20.87, 2.53 | 13.97, 4.02 | 17.28, 1.67 | 41.3 34.6 37.6 | 1142 |
| 275 | 22.53, 4.52 | 16.20, 2.34 | 19.06, 1.82 | 43.1 36.5 39.5 | 1120 |
| 280 | 23.35, 6.10 | 18.35, 2.18 | 21.03, 2.44 | 44.1 38.8 41.4 | 1344 |
| 285 | 22.46, 9.71 | 20.54, 2.76 | 22.62, 3.82 | 44.9 41.0 43.0 | 2037 |
| 290 | 22.34, 9.61 | 22.61, 4.05 | 24.49, 4.57 | 44.8 43.0 44.5 | 2282 |
| 295 | 21.21, 12.37 | 23.83, 5.71 | 27.17, 6.31 | 45.5 44.4 46.7 | 3059 |
| 300 | 20.63, 10.38 | 26.67, 6.50 | 31.35, 9.11 | 44.1 46.4 49.7 | 3192 |
| 305 | 21.40, 13.77 | 31.96, 10.01 | 34.62, 17.89 | 46.4 50.2 53.4 | 4819 |
| 310 | 19.69, 11.00 | 35.64, 20.39 | 34.22, 27.95 | 43.9 54.5 56.6 | 6589 |
| 315 | 24.17, 10.37 | 33.57, 37.43 | 15.80, 41.57 | 46.2 59.7 61.1 | 10172 |
| 320 | 31.09, 13.61 | 3.90, 43.05 | 8.87, 24.68 | 50.8 64.0 52.9 | 11492 |
| 325 | 35.12, 26.36 | -3.72, 22.86 | 16.31, 27.15 | 56.3 59.0 53.9 | 11618 |
| 330 | 31.87, 35.97 | 2.90, 14.07 | 14.12, 38.11 | 59.0 44.7 59.8 | 12277 |
| 335 | 23.12, 61.01 | 9.58, 13.37 | -11.07, 41.10 | 66.6 41.5 69.2 | 16306 |
| 340 | -21.12, 52.26 | 16.05, 16.50 | -16.46, 21.70 | 74.5 46.2 71.8 | 18181 |
| 345 | -20.45, 23.89 | 17.92, 32.12 | -11.13, 11.19 | 74.7 56.6 69.2 | 17100 |
| 350 | -12.22, 15.94 | -4.85, 37.39 | -4.41, 8.14 | 68.3 65.4 53.4 | 16487 |
| 355 | -6.28, 15.18 | -12.58, 21.11 | 0.13, 10.20 | 58.9 67.9 42.3 | 14757 |
| 360 | -7.53, 16.72 | -9.03, 13.57 | -1.03, 12.63 | 61.2 63.9 47.8 | 14738 |
| 365 | -10.22, 14.13 | -4.46, 9.21 | -3.54, 12.99 | 65.8 53.6 52.9 | 14289 |
| 370 | -9.25, 9.36 | 1.29, 9.59 | -4.47, 10.05 | 67.0 39.0 53.7 | 12674 |
| 375 | -7.47, 7.30 | 4.15, 16.91 | -5.62, 8.42 | 64.9 47.4 57.5 | 13152 |
| 380 | -5.69, 5.88 | -7.32, 20.98 | -4.63, 4.97 | 60.9 61.9 57.8 | 14114 |
| 385 | -3.64, 5.41 | -11.16, 12.49 | -2.25, 3.94 | 51.6 68.3 44.3 | 12630 |
| 390 | -3.42, 6.45 | -9.60, 7.74 | -1.52, 4.30 | 49.7 70.2 38.6 | 12042 |
| 395 | -3.67, 5.54 | -8.08, 4.92 | -0.93, 3.53 | 51.6 72.6 33.2 | 11162 |
| 400 | -3.91, 4.77 | -5.81, 3.10 | -0.38, 3.67 | 54.3 71.8 29.1 | 10320 |
| 405 | -3.08, 3.62 | -3.74, 2.57 | -0.40, 3.08 | 51.8 62.9 27.7 | 9058 |
| 410 | -2.97, 3.38 | -2.41, 3.04 | 0.22, 2.46 | 51.8 48.0 19.9 | 8186 |
| 415 | -2.62, 2.08 | -2.55, 3.07 | 1.20, 2.26 | 56.6 49.2 13.0 | 7579 |
| 420 | -1.59, 1.38 | -1.86, 2.56 | 1.76, 3.25 | 50.7 44.1 17.4 | 6905 |
| 425 | -0.72, 1.09 | -1.88, 2.74 | 0.18, 3.37 | 36.2 43.5 24.3 | 6914 |
| 430 | 0.06, 0.98 | -1.87, 1.73 | 0.17, 1.76 | 15.7 50.6 16.8 | 5506 |
| 435 | 0.75, 1.15 | -1.16, 1.12 | 0.94, 1.06 | 7.1 46.8 5.4 | 4058 |
| 440 | 0.87, 1.66 | -0.54, 0.79 | 1.53, 0.83 | 10.2 36.4 3.5 | 3497 |
| 445 | 0.48, 1.28 | 0.03, 0.59 | 1.94, 0.63 | 10.4 17.7 3.7 | 2647 |
| 450 | 0.84, 0.74 | 0.51, 0.48 | 2.35, 0.46 | 3.4 4.4 4.9 | 1566 |
| 455 | 1.29, 0.51 | 0.92, 0.40 | 2.73, 0.37 | 1.5 1.1 6.2 | 1020 |
| 460 | 1.68, 0.39 | 1.28, 0.35 | 3.04, 0.31 | 2.2 0.9 7.5 | 755 |
| 465 | 2.00, 0.32 | 1.59, 0.31 | 3.32, 0.27 | 3.2 1.7 8.6 | 601 |
| 470 | 2.29, 0.28 | 1.87, 0.27 | 3.57, 0.24 | 4.3 2.6 9.5 | 501 |
| 475 | 2.54, 0.25 | 2.12, 0.24 | 3.79, 0.21 | 5.4 3.6 10.4 | 429 |
| 480 | 2.77, 0.22 | 2.35, 0.22 | 3.99, 0.19 | 6.3 4.5 11.1 | 375 |
| 485 | 2.97, 0.20 | 2.56, 0.20 | 4.17, 0.17 | 7.1 5.4 11.8 | 332 |
| 490 | 3.16, 0.18 | 2.75, 0.19 | 4.33, 0.16 | 7.9 6.2 12.3 | 298 |
| 495 | 3.33, 0.17 | 2.92, 0.17 | 4.49, 0.15 | 8.6 6.9 12.9 | 270 |
| 500 | 3.49, 0.15 | 3.09, 0.16 | 4.63, 0.14 | 9.2 7.6 13.4 | 246 |
| 505 | 3.63, 0.14 | 3.24, 0.15 | 4.76, 0.13 | 9.7 8.2 13.8 | 226 |
| 510 | 3.77, 0.13 | 3.38, 0.14 | 4.88, 0.12 | 10.3 8.7 14.2 | 209 |
| 515 | 3.90, 0.12 | 3.51, 0.13 | 5.00, 0.11 | 10.7 9.3 14.6 | 194 |
| 520 | 4.02, 0.12 | 3.63, 0.12 | 5.11, 0.10 | 11.2 9.7 14.9 | 180 |

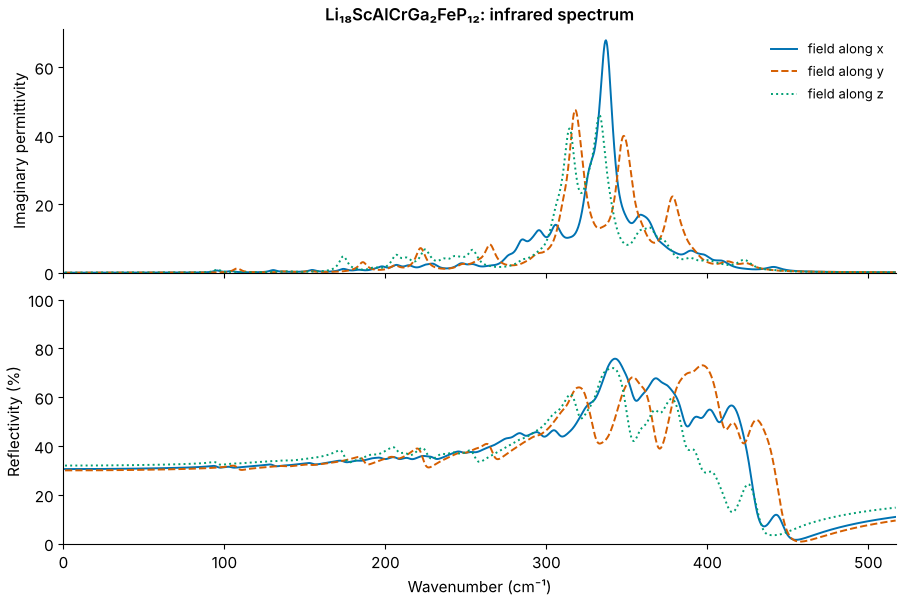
The imaginary permittivity (top) and the reflectivity at normal incidence (bottom) of polymorph F1 of Li18ScAlCrGa2FeP12, for light polarised along each Cartesian axis. Each line has an assumed width of 3 cm⁻¹ plus 2% of its frequency.

Without damping, the widest bands of negative permittivity are 411–422 cm⁻¹ along x; 398–409 cm⁻¹ along y; 340–352 cm⁻¹ along z. The widest bands were found on a grid that stops at some weak modes' narrow breaks and steps over others; with no break under 0.5 cm⁻¹ ending one, the widest is 425–446 cm⁻¹ along y; only bands with an end that moves by over 3% are named, and only for this ordering.

## Error bars

The whole strength is 17701 ± 16 km/mol per formula unit. Worked out again, it changes by 15.7 with the field's response from the other k-mesh.

The error bars are numerical, and rounded up. They leave out the functional's own error, which is usually the larger, and all effects of temperature.

## Limits

Widths are assumed. Overtones, combinations, free carriers and the shifts that a powder's grains cause are left out.
